# The melt: density, structure, diffusion and viscosity: Zn5SbSe4SCl3, polymorph F3

The nominal charges in Zn5SbSe4SCl3 are Zn +2, Sb +3, Se -2, S -2 and Cl -1.

Classical molecular dynamics of the melt in a learned interatomic potential, with diffusion from mean squared displacements and viscosity from the Green–Kubo relation. A melt has no memory of a polymorph, so this holds for the composition. The box holds 336 atoms for 82 ps, so the melt cannot part into two liquids or lose a gas as a real one might, and diffusion in so small a box is somewhat too slow. The nuclei are classical, and the potential has no explicit electrons.

A box of 336 atoms was melted at 1990 K and drawn out into a cube. Copies were run at 1.05, 1.2 and 1.35 times 1310 K, from which a slab of polymorph F3 showed signs of melting beside its melt in the runs on the crystal. The melting point may lie well below that. Each settled for 12 ps and was measured for 20 ps at zero pressure, and then ran for 50 ps at its mean volume with a weak thermostat. The time step was 3 fs.

A run is left out if it swelled to over 2.5 times the volume of the crystal at rest, as when something boils off, or if its volume drifted steadily by over 6% from the first three tenths of the measured stretch to the last three. So is any run hotter than one that swelled.

| T (K) | Volume over the crystal's | Drift (%) | Kept |
| --- | --- | --- | --- |
| 1380 | 1.20 ± 0.01 | 1.0 | yes |
| 1570 | 1.23 ± 0.02 | -0.4 | yes |
| 1770 | 1.31 ± 0.05 | 3.8 | yes |

At 1770 K the volume still changed by over 3%, so the values there are rough.

## Density and heat capacity

The enthalpy is measured from the crystal at rest, whose volume is 24.54 Å³ per atom. Errors are from five blocks, and are doubled, since a melt's blocks are correlated. The density is 1.66054 × 64.497/V, where 64.497 is the mean atomic mass.

| T set (K) | T found (K) | Enthalpy (meV/atom) | V (Å³/atom) | Density (g/cm³) |
| --- | --- | --- | --- | --- |
| 1380 | 1397 | 564.9 ± 8.0 | 29.48 ± 0.20 | 3.633 ± 0.025 |
| 1570 | 1571 | 635.4 ± 3.8 | 30.20 ± 0.38 | 3.546 ± 0.045 |
| 1770 | 1776 | 711.8 ± 15.9 | 32.19 ± 1.28 | 3.327 ± 0.133 |

A melt that is still settling, or boiling, shows a drift. These are successive tenths of each measured stretch, as the enthalpy and V.

| Tenth | 1380 K | 1570 K | 1770 K |
| --- | --- | --- | --- |
| 1 | 558.7, 29.19 | 625.1, 29.51 | 700.6, 31.88 |
| 2 | 558.5, 29.27 | 644.1, 30.30 | 690.9, 32.62 |
| 3 | 555.7, 29.60 | 634.8, 30.51 | 704.6, 32.83 |
| 4 | 548.9, 29.20 | 627.9, 30.13 | 713.4, 31.87 |
| 5 | 565.0, 29.31 | 634.1, 29.84 | 710.2, 30.86 |
| 6 | 581.2, 29.62 | 630.6, 30.87 | 706.7, 30.23 |
| 7 | 577.6, 29.72 | 644.7, 30.96 | 712.3, 30.57 |
| 8 | 563.2, 29.23 | 639.3, 30.58 | 694.7, 32.24 |
| 9 | 567.0, 29.90 | 641.6, 29.53 | 741.0, 34.06 |
| 10 | 573.3, 29.78 | 632.3, 29.81 | 743.3, 34.74 |

A straight line's slope is Σ (T − T̄) y / Σ (T − T̄)², with the temperatures found, and its error is from the points' errors or their scatter, whichever is larger. With y = ln V the expansion is 16.86/71981 = 234 ± 109 × 10⁻⁶/K, and with y the enthalpy the heat capacity is 27858/71981 = 0.3870 meV/K per atom, or 4.49 ± 0.55 k.

## Structure

g(r) is the density of one element's atoms at a distance r from another's, over their mean density. It was gathered in steps of 0.05 Å, and is printed in steps of 0.1 Å from the first that isn't empty.

At 1380 K:

| r (Å) | S–S | S–Cl | S–Zn | S–Se | S–Sb | Cl–Cl | Cl–Zn | Cl–Se | Cl–Sb | Zn–Zn | Zn–Se | Zn–Sb | Se–Se | Se–Sb | Sb–Sb |
| --- | --- | --- | --- | --- | --- | --- | --- | --- | --- | --- | --- | --- | --- | --- | --- |
| 1.95 | 0 | 0 | 0.09 | 0 | 0 | 0 | 0.08 | 0 | 0 | 0 | 0 | 0 | 0 | 0 | 0 |
| 2.05 | 0 | 0 | 1.13 | 0.03 | 0 | 0 | 1.22 | 0 | 0 | 0 | 0.06 | 0 | 0 | 0 | 0 |
| 2.15 | 0 | 0 | 4.31 | 0.15 | 0.07 | 0 | 3.43 | 0 | 0.02 | 0 | 0.90 | 0 | 0.01 | 0 | 0 |
| 2.25 | 0 | 0 | 7.43 | 0.23 | 1.29 | 0 | 4.57 | 0 | 0.13 | 0 | 3.46 | 0 | 0.07 | 0.14 | 0 |
| 2.35 | 0 | 0 | 7.09 | 0.14 | 4.50 | 0 | 4.08 | 0 | 0.30 | 0 | 5.83 | 0.01 | 0.14 | 0.95 | 0 |
| 2.45 | 0 | 0 | 4.88 | 0.04 | 6.84 | 0 | 2.95 | 0 | 0.38 | 0.02 | 5.71 | 0.01 | 0.16 | 3.84 | 0 |
| 2.55 | 0 | 0 | 2.70 | 0.02 | 4.90 | 0 | 1.85 | 0 | 0.40 | 0.07 | 4.05 | 0.03 | 0.09 | 6.50 | 0.16 |
| 2.65 | 0 | 0 | 1.63 | 0.01 | 3.08 | 0 | 1.36 | 0 | 0.38 | 0.16 | 2.54 | 0.06 | 0.04 | 6.30 | 0.46 |
| 2.75 | 0 | 0.02 | 0.96 | 0.01 | 1.31 | 0.07 | 0.92 | 0.02 | 0.35 | 0.31 | 1.44 | 0.09 | 0.02 | 4.43 | 1.12 |
| 2.85 | 0.03 | 0.05 | 0.64 | 0.04 | 0.82 | 0.18 | 0.73 | 0.05 | 0.39 | 0.44 | 0.88 | 0.14 | 0.03 | 2.45 | 1.35 |
| 2.95 | 0.07 | 0.14 | 0.42 | 0.09 | 0.62 | 0.37 | 0.62 | 0.14 | 0.56 | 0.73 | 0.61 | 0.26 | 0.07 | 1.48 | 1.99 |
| 3.05 | 0.35 | 0.38 | 0.36 | 0.18 | 0.59 | 0.73 | 0.53 | 0.27 | 0.57 | 0.92 | 0.44 | 0.39 | 0.12 | 0.90 | 1.21 |
| 3.15 | 0.65 | 0.64 | 0.36 | 0.34 | 0.53 | 1.12 | 0.53 | 0.49 | 0.64 | 1.11 | 0.41 | 0.55 | 0.27 | 0.83 | 1.00 |
| 3.25 | 0.88 | 0.97 | 0.35 | 0.68 | 0.67 | 1.61 | 0.51 | 0.75 | 0.82 | 1.28 | 0.37 | 0.75 | 0.50 | 0.63 | 0.41 |
| 3.35 | 1.17 | 1.32 | 0.37 | 0.99 | 0.49 | 1.97 | 0.48 | 1.15 | 0.82 | 1.48 | 0.37 | 1.00 | 0.71 | 0.73 | 0.65 |
| 3.45 | 1.71 | 1.65 | 0.39 | 1.51 | 0.62 | 2.19 | 0.52 | 1.37 | 0.85 | 1.59 | 0.39 | 1.10 | 1.04 | 0.73 | 0.76 |
| 3.55 | 1.83 | 2.05 | 0.45 | 1.92 | 0.59 | 2.24 | 0.55 | 1.71 | 0.92 | 1.66 | 0.40 | 1.32 | 1.41 | 0.80 | 0.96 |
| 3.65 | 1.99 | 2.12 | 0.48 | 2.13 | 0.54 | 2.37 | 0.59 | 1.87 | 0.91 | 1.73 | 0.41 | 1.39 | 1.64 | 0.71 | 1.28 |
| 3.75 | 2.17 | 2.14 | 0.55 | 2.15 | 0.48 | 2.25 | 0.66 | 2.03 | 0.91 | 1.77 | 0.49 | 1.45 | 2.01 | 0.69 | 1.67 |
| 3.85 | 2.49 | 2.03 | 0.59 | 2.51 | 0.65 | 2.12 | 0.68 | 2.04 | 0.90 | 1.73 | 0.51 | 1.41 | 2.13 | 0.75 | 1.51 |
| 3.95 | 2.64 | 2.08 | 0.66 | 2.47 | 0.59 | 1.82 | 0.75 | 1.95 | 0.74 | 1.69 | 0.57 | 1.35 | 2.25 | 0.74 | 1.88 |
| 4.05 | 2.55 | 1.78 | 0.75 | 2.40 | 0.59 | 1.74 | 0.77 | 1.83 | 0.84 | 1.56 | 0.60 | 1.37 | 2.13 | 0.77 | 1.64 |
| 4.15 | 2.10 | 1.56 | 0.77 | 2.27 | 0.65 | 1.44 | 0.84 | 1.70 | 0.85 | 1.45 | 0.70 | 1.23 | 2.18 | 0.75 | 1.68 |
| 4.25 | 1.87 | 1.33 | 0.78 | 2.06 | 0.66 | 1.24 | 0.86 | 1.40 | 0.82 | 1.27 | 0.74 | 1.13 | 1.99 | 0.72 | 1.36 |
| 4.35 | 1.57 | 1.09 | 0.87 | 1.72 | 0.68 | 1.01 | 0.90 | 1.33 | 0.86 | 1.15 | 0.80 | 1.13 | 1.84 | 0.74 | 1.27 |
| 4.45 | 1.26 | 0.93 | 0.93 | 1.50 | 0.64 | 0.87 | 0.94 | 1.13 | 0.86 | 1.06 | 0.83 | 1.07 | 1.60 | 0.84 | 1.11 |
| 4.55 | 1.10 | 0.81 | 1.02 | 1.17 | 0.75 | 0.86 | 0.97 | 0.97 | 0.81 | 0.95 | 0.86 | 0.98 | 1.38 | 0.77 | 1.24 |
| 4.65 | 0.75 | 0.67 | 0.97 | 0.96 | 0.80 | 0.79 | 0.98 | 0.84 | 0.85 | 0.87 | 0.91 | 0.89 | 1.16 | 0.76 | 1.05 |
| 4.75 | 0.49 | 0.66 | 1.08 | 0.78 | 0.80 | 0.72 | 1.02 | 0.77 | 0.87 | 0.79 | 0.95 | 0.85 | 0.94 | 0.78 | 1.04 |
| 4.85 | 0.55 | 0.60 | 1.10 | 0.63 | 0.77 | 0.73 | 1.10 | 0.69 | 0.90 | 0.75 | 1.01 | 0.84 | 0.77 | 0.86 | 1.19 |
| 4.95 | 0.40 | 0.67 | 1.11 | 0.60 | 0.79 | 0.68 | 1.08 | 0.64 | 0.94 | 0.72 | 1.03 | 0.84 | 0.65 | 0.89 | 1.05 |
| 5.05 | 0.47 | 0.60 | 1.12 | 0.50 | 0.78 | 0.65 | 1.13 | 0.63 | 1.08 | 0.70 | 1.08 | 0.77 | 0.59 | 0.93 | 0.92 |
| 5.15 | 0.58 | 0.60 | 1.23 | 0.51 | 0.74 | 0.67 | 1.17 | 0.62 | 1.04 | 0.72 | 1.10 | 0.82 | 0.57 | 0.92 | 1.04 |
| 5.25 | 0.59 | 0.56 | 1.24 | 0.53 | 0.97 | 0.70 | 1.18 | 0.63 | 1.09 | 0.74 | 1.18 | 0.84 | 0.55 | 1.01 | 1.14 |
| 5.35 | 0.61 | 0.64 | 1.33 | 0.54 | 0.95 | 0.73 | 1.21 | 0.64 | 1.14 | 0.73 | 1.20 | 0.82 | 0.53 | 1.03 | 0.90 |
| 5.45 | 0.53 | 0.66 | 1.33 | 0.57 | 1.02 | 0.71 | 1.28 | 0.68 | 1.21 | 0.78 | 1.25 | 0.85 | 0.56 | 1.10 | 0.99 |
| 5.55 | 0.60 | 0.73 | 1.36 | 0.60 | 1.04 | 0.79 | 1.26 | 0.71 | 1.25 | 0.78 | 1.25 | 0.84 | 0.58 | 1.07 | 0.84 |
| 5.65 | 0.55 | 0.82 | 1.35 | 0.64 | 1.11 | 0.79 | 1.24 | 0.76 | 1.23 | 0.82 | 1.29 | 0.84 | 0.64 | 1.19 | 0.90 |
| 5.75 | 0.57 | 0.83 | 1.34 | 0.67 | 1.05 | 0.88 | 1.20 | 0.77 | 1.17 | 0.88 | 1.28 | 0.84 | 0.68 | 1.24 | 0.94 |
| 5.85 | 0.69 | 0.85 | 1.28 | 0.74 | 1.18 | 0.87 | 1.18 | 0.80 | 1.22 | 0.88 | 1.26 | 0.90 | 0.70 | 1.25 | 1.03 |
| 5.95 | 0.83 | 0.89 | 1.19 | 0.78 | 1.20 | 0.90 | 1.16 | 0.85 | 1.18 | 0.93 | 1.22 | 0.92 | 0.75 | 1.23 | 0.91 |

At 1570 K:

| r (Å) | S–S | S–Cl | S–Zn | S–Se | S–Sb | Cl–Cl | Cl–Zn | Cl–Se | Cl–Sb | Zn–Zn | Zn–Se | Zn–Sb | Se–Se | Se–Sb | Sb–Sb |
| --- | --- | --- | --- | --- | --- | --- | --- | --- | --- | --- | --- | --- | --- | --- | --- |
| 1.85 | 0 | 0 | 0.01 | 0 | 0 | 0 | 0 | 0 | 0 | 0 | 0 | 0 | 0 | 0 | 0 |
| 1.95 | 0 | 0 | 0.14 | 0 | 0 | 0 | 0.20 | 0 | 0 | 0 | 0 | 0 | 0 | 0 | 0 |
| 2.05 | 0 | 0 | 1.52 | 0.03 | 0 | 0 | 1.31 | 0 | 0 | 0 | 0.11 | 0 | 0 | 0 | 0 |
| 2.15 | 0 | 0 | 4.54 | 0.14 | 0.35 | 0 | 3.35 | 0 | 0.03 | 0 | 1.08 | 0 | 0.01 | 0.01 | 0 |
| 2.25 | 0 | 0 | 7.67 | 0.19 | 2.03 | 0 | 4.40 | 0.01 | 0.13 | 0.01 | 3.71 | 0.01 | 0.09 | 0.14 | 0 |
| 2.35 | 0 | 0 | 6.56 | 0.14 | 4.76 | 0 | 3.87 | 0 | 0.54 | 0.01 | 5.61 | 0.03 | 0.14 | 1.39 | 0 |
| 2.45 | 0 | 0 | 4.46 | 0.06 | 5.87 | 0 | 2.91 | 0 | 0.47 | 0.05 | 5.52 | 0.04 | 0.16 | 4.08 | 0.04 |
| 2.55 | 0 | 0.01 | 2.73 | 0.03 | 4.40 | 0 | 1.95 | 0 | 0.45 | 0.14 | 3.87 | 0.08 | 0.11 | 6.06 | 0.07 |
| 2.65 | 0 | 0 | 1.41 | 0.02 | 2.76 | 0.01 | 1.30 | 0.01 | 0.47 | 0.26 | 2.47 | 0.12 | 0.06 | 5.69 | 0.41 |
| 2.75 | 0.09 | 0.04 | 0.96 | 0.03 | 1.54 | 0.05 | 0.97 | 0.02 | 0.46 | 0.38 | 1.58 | 0.15 | 0.04 | 4.25 | 1.19 |
| 2.85 | 0.08 | 0.06 | 0.60 | 0.06 | 1.13 | 0.23 | 0.76 | 0.07 | 0.53 | 0.59 | 0.97 | 0.21 | 0.04 | 2.35 | 1.73 |
| 2.95 | 0.17 | 0.24 | 0.48 | 0.12 | 0.61 | 0.45 | 0.62 | 0.16 | 0.57 | 0.76 | 0.68 | 0.25 | 0.07 | 1.56 | 1.50 |
| 3.05 | 0.42 | 0.42 | 0.42 | 0.26 | 0.73 | 0.79 | 0.60 | 0.34 | 0.61 | 0.96 | 0.51 | 0.45 | 0.17 | 1.03 | 1.38 |
| 3.15 | 0.47 | 0.82 | 0.33 | 0.40 | 0.74 | 1.12 | 0.55 | 0.54 | 0.82 | 1.12 | 0.46 | 0.60 | 0.31 | 0.90 | 0.74 |
| 3.25 | 0.85 | 1.08 | 0.39 | 0.66 | 0.64 | 1.37 | 0.53 | 0.84 | 0.88 | 1.31 | 0.41 | 0.87 | 0.53 | 0.80 | 0.88 |
| 3.35 | 1.40 | 1.31 | 0.36 | 0.97 | 0.57 | 1.84 | 0.54 | 1.13 | 0.87 | 1.51 | 0.40 | 0.94 | 0.75 | 0.71 | 0.84 |
| 3.45 | 1.65 | 1.78 | 0.36 | 1.37 | 0.58 | 1.96 | 0.56 | 1.47 | 0.92 | 1.57 | 0.41 | 1.21 | 1.02 | 0.70 | 1.06 |
| 3.55 | 1.65 | 2.13 | 0.46 | 1.63 | 0.72 | 2.04 | 0.60 | 1.69 | 0.87 | 1.60 | 0.45 | 1.28 | 1.34 | 0.69 | 1.20 |
| 3.65 | 1.84 | 2.12 | 0.48 | 1.86 | 0.71 | 2.12 | 0.65 | 1.92 | 0.79 | 1.61 | 0.47 | 1.34 | 1.57 | 0.70 | 1.36 |
| 3.75 | 2.16 | 2.17 | 0.49 | 2.15 | 0.68 | 1.97 | 0.65 | 1.97 | 0.84 | 1.64 | 0.50 | 1.32 | 1.82 | 0.68 | 1.43 |
| 3.85 | 1.80 | 2.06 | 0.54 | 2.27 | 0.64 | 1.89 | 0.71 | 2.00 | 0.93 | 1.63 | 0.55 | 1.44 | 1.99 | 0.72 | 1.42 |
| 3.95 | 1.84 | 2.17 | 0.60 | 2.37 | 0.69 | 1.69 | 0.77 | 1.93 | 0.85 | 1.55 | 0.58 | 1.35 | 2.12 | 0.73 | 1.53 |
| 4.05 | 1.64 | 1.70 | 0.69 | 2.26 | 0.74 | 1.54 | 0.76 | 1.89 | 0.85 | 1.43 | 0.61 | 1.32 | 2.03 | 0.77 | 1.61 |
| 4.15 | 1.95 | 1.61 | 0.71 | 2.16 | 0.71 | 1.38 | 0.83 | 1.76 | 0.86 | 1.35 | 0.70 | 1.22 | 2.06 | 0.68 | 1.30 |
| 4.25 | 1.70 | 1.44 | 0.73 | 2.04 | 0.66 | 1.20 | 0.86 | 1.55 | 0.85 | 1.27 | 0.70 | 1.11 | 1.94 | 0.73 | 1.47 |
| 4.35 | 1.18 | 1.14 | 0.79 | 1.73 | 0.72 | 1.09 | 0.87 | 1.33 | 0.85 | 1.16 | 0.77 | 1.02 | 1.81 | 0.72 | 1.48 |
| 4.45 | 1.16 | 0.98 | 0.86 | 1.55 | 0.75 | 0.90 | 0.94 | 1.19 | 0.84 | 1.09 | 0.84 | 1.13 | 1.55 | 0.75 | 1.24 |
| 4.55 | 0.85 | 0.85 | 0.91 | 1.35 | 0.74 | 0.83 | 0.96 | 1.05 | 0.91 | 0.94 | 0.85 | 1.05 | 1.39 | 0.78 | 1.03 |
| 4.65 | 0.53 | 0.74 | 0.87 | 1.04 | 0.79 | 0.78 | 0.99 | 0.90 | 0.90 | 0.90 | 0.94 | 0.94 | 1.18 | 0.79 | 1.16 |
| 4.75 | 0.59 | 0.61 | 1.01 | 0.84 | 0.87 | 0.74 | 1.01 | 0.81 | 0.94 | 0.83 | 0.97 | 0.91 | 0.92 | 0.83 | 1.25 |
| 4.85 | 0.57 | 0.66 | 1.04 | 0.73 | 0.84 | 0.70 | 1.06 | 0.75 | 0.96 | 0.78 | 0.99 | 0.83 | 0.84 | 0.80 | 1.13 |
| 4.95 | 0.53 | 0.59 | 1.04 | 0.67 | 0.98 | 0.71 | 1.14 | 0.68 | 1.00 | 0.77 | 1.03 | 0.88 | 0.69 | 0.84 | 0.99 |
| 5.05 | 0.36 | 0.66 | 1.12 | 0.60 | 0.96 | 0.72 | 1.11 | 0.68 | 0.98 | 0.72 | 1.06 | 0.86 | 0.67 | 0.88 | 0.99 |
| 5.15 | 0.52 | 0.59 | 1.17 | 0.59 | 1.05 | 0.65 | 1.16 | 0.66 | 1.01 | 0.74 | 1.12 | 0.82 | 0.57 | 0.90 | 1.01 |
| 5.25 | 0.59 | 0.67 | 1.22 | 0.57 | 1.01 | 0.71 | 1.18 | 0.66 | 1.08 | 0.73 | 1.17 | 0.83 | 0.56 | 0.97 | 0.93 |
| 5.35 | 0.61 | 0.73 | 1.21 | 0.65 | 1.13 | 0.72 | 1.23 | 0.69 | 1.07 | 0.75 | 1.21 | 0.88 | 0.54 | 1.03 | 0.86 |
| 5.45 | 0.57 | 0.69 | 1.27 | 0.64 | 1.17 | 0.74 | 1.28 | 0.69 | 1.14 | 0.77 | 1.22 | 0.81 | 0.60 | 1.11 | 0.94 |
| 5.55 | 0.52 | 0.68 | 1.25 | 0.70 | 1.24 | 0.78 | 1.27 | 0.75 | 1.20 | 0.79 | 1.24 | 0.86 | 0.59 | 1.07 | 0.99 |
| 5.65 | 0.63 | 0.75 | 1.24 | 0.65 | 1.28 | 0.82 | 1.24 | 0.77 | 1.18 | 0.84 | 1.26 | 0.84 | 0.63 | 1.15 | 0.96 |
| 5.75 | 0.61 | 0.77 | 1.25 | 0.72 | 1.17 | 0.82 | 1.20 | 0.81 | 1.21 | 0.86 | 1.25 | 0.88 | 0.67 | 1.18 | 1.01 |
| 5.85 | 0.78 | 0.82 | 1.23 | 0.77 | 1.24 | 0.83 | 1.18 | 0.85 | 1.15 | 0.90 | 1.24 | 0.94 | 0.72 | 1.18 | 0.87 |
| 5.95 | 0.69 | 0.87 | 1.18 | 0.85 | 1.28 | 0.87 | 1.13 | 0.91 | 1.18 | 0.93 | 1.22 | 0.91 | 0.77 | 1.17 | 0.92 |

At 1770 K:

| r (Å) | S–S | S–Cl | S–Zn | S–Se | S–Sb | Cl–Cl | Cl–Zn | Cl–Se | Cl–Sb | Zn–Zn | Zn–Se | Zn–Sb | Se–Se | Se–Sb | Sb–Sb |
| --- | --- | --- | --- | --- | --- | --- | --- | --- | --- | --- | --- | --- | --- | --- | --- |
| 1.85 | 0 | 0 | 0 | 0 | 0 | 0 | 0.02 | 0 | 0 | 0 | 0 | 0 | 0 | 0 | 0 |
| 1.95 | 0 | 0 | 0.22 | 0 | 0 | 0 | 0.34 | 0 | 0 | 0 | 0.01 | 0 | 0 | 0 | 0 |
| 2.05 | 0 | 0 | 1.74 | 0.03 | 0.05 | 0 | 1.72 | 0 | 0 | 0 | 0.19 | 0 | 0 | 0 | 0 |
| 2.15 | 0 | 0 | 5.06 | 0.06 | 0.50 | 0 | 3.57 | 0 | 0.04 | 0 | 1.33 | 0 | 0.02 | 0.02 | 0 |
| 2.25 | 0 | 0 | 6.99 | 0.10 | 2.75 | 0 | 4.32 | 0 | 0.25 | 0.01 | 3.88 | 0 | 0.14 | 0.24 | 0 |
| 2.35 | 0 | 0 | 6.43 | 0.07 | 4.76 | 0 | 3.75 | 0.01 | 0.57 | 0.02 | 5.64 | 0.02 | 0.22 | 1.61 | 0 |
| 2.45 | 0 | 0.01 | 4.49 | 0.01 | 6.56 | 0 | 2.76 | 0 | 0.74 | 0.05 | 5.42 | 0.06 | 0.19 | 4.17 | 0 |
| 2.55 | 0 | 0 | 2.81 | 0.02 | 5.64 | 0.01 | 1.84 | 0 | 0.68 | 0.18 | 3.99 | 0.15 | 0.09 | 6.04 | 0.04 |
| 2.65 | 0 | 0.01 | 1.69 | 0.02 | 2.82 | 0.01 | 1.31 | 0.02 | 0.61 | 0.31 | 2.58 | 0.21 | 0.07 | 5.54 | 0.60 |
| 2.75 | 0 | 0.04 | 1.08 | 0.05 | 1.79 | 0.06 | 1.01 | 0.04 | 0.53 | 0.48 | 1.67 | 0.21 | 0.06 | 4.16 | 0.93 |
| 2.85 | 0.03 | 0.12 | 0.75 | 0.08 | 1.03 | 0.25 | 0.82 | 0.09 | 0.51 | 0.67 | 1.14 | 0.35 | 0.08 | 2.73 | 1.02 |
| 2.95 | 0.05 | 0.29 | 0.53 | 0.17 | 0.99 | 0.38 | 0.68 | 0.21 | 0.57 | 0.90 | 0.80 | 0.40 | 0.12 | 1.54 | 1.09 |
| 3.05 | 0.25 | 0.41 | 0.45 | 0.31 | 0.69 | 0.80 | 0.59 | 0.33 | 0.57 | 0.98 | 0.60 | 0.50 | 0.20 | 1.13 | 0.81 |
| 3.15 | 0.47 | 0.66 | 0.46 | 0.44 | 0.81 | 1.13 | 0.56 | 0.55 | 0.70 | 1.16 | 0.48 | 0.71 | 0.38 | 0.87 | 0.59 |
| 3.25 | 0.49 | 0.93 | 0.39 | 0.75 | 0.72 | 1.52 | 0.58 | 0.82 | 0.80 | 1.41 | 0.41 | 0.94 | 0.53 | 0.74 | 0.73 |
| 3.35 | 0.91 | 1.34 | 0.39 | 1.07 | 0.61 | 1.79 | 0.54 | 1.04 | 0.81 | 1.46 | 0.43 | 1.05 | 0.76 | 0.69 | 0.46 |
| 3.45 | 1.42 | 1.72 | 0.42 | 1.41 | 0.66 | 1.97 | 0.59 | 1.38 | 0.72 | 1.48 | 0.46 | 1.21 | 1.03 | 0.68 | 0.77 |
| 3.55 | 1.53 | 1.67 | 0.43 | 1.71 | 0.69 | 1.96 | 0.59 | 1.56 | 0.77 | 1.59 | 0.46 | 1.29 | 1.33 | 0.73 | 0.82 |
| 3.65 | 1.66 | 1.95 | 0.41 | 2.17 | 0.67 | 2.11 | 0.62 | 1.66 | 0.90 | 1.60 | 0.51 | 1.46 | 1.65 | 0.67 | 0.89 |
| 3.75 | 1.77 | 1.98 | 0.47 | 2.19 | 0.79 | 1.94 | 0.64 | 1.82 | 0.82 | 1.56 | 0.51 | 1.50 | 1.82 | 0.72 | 1.07 |
| 3.85 | 1.86 | 1.96 | 0.49 | 2.27 | 0.73 | 1.92 | 0.69 | 1.87 | 0.87 | 1.59 | 0.56 | 1.43 | 1.98 | 0.68 | 1.15 |
| 3.95 | 1.89 | 1.91 | 0.60 | 2.26 | 0.70 | 1.79 | 0.70 | 1.81 | 0.79 | 1.46 | 0.60 | 1.43 | 1.98 | 0.73 | 0.92 |
| 4.05 | 1.55 | 1.68 | 0.59 | 2.29 | 0.72 | 1.59 | 0.76 | 1.68 | 0.85 | 1.42 | 0.65 | 1.35 | 1.98 | 0.70 | 1.04 |
| 4.15 | 1.53 | 1.68 | 0.69 | 2.10 | 0.78 | 1.41 | 0.73 | 1.62 | 0.82 | 1.32 | 0.67 | 1.31 | 1.95 | 0.75 | 1.05 |
| 4.25 | 1.40 | 1.38 | 0.74 | 2.06 | 0.76 | 1.27 | 0.82 | 1.55 | 0.85 | 1.21 | 0.73 | 1.36 | 1.87 | 0.81 | 0.90 |
| 4.35 | 1.55 | 1.21 | 0.79 | 1.78 | 0.91 | 1.23 | 0.83 | 1.40 | 0.88 | 1.12 | 0.77 | 1.21 | 1.80 | 0.74 | 1.08 |
| 4.45 | 1.13 | 0.97 | 0.84 | 1.60 | 0.78 | 1.03 | 0.90 | 1.24 | 0.88 | 1.07 | 0.82 | 1.10 | 1.72 | 0.77 | 0.81 |
| 4.55 | 0.97 | 0.89 | 0.85 | 1.41 | 0.81 | 0.97 | 0.91 | 1.07 | 0.77 | 0.95 | 0.86 | 1.08 | 1.50 | 0.82 | 0.97 |
| 4.65 | 0.72 | 0.79 | 0.93 | 1.16 | 0.88 | 0.82 | 0.95 | 0.93 | 0.88 | 0.91 | 0.91 | 1.04 | 1.28 | 0.78 | 0.84 |
| 4.75 | 0.68 | 0.66 | 0.98 | 0.97 | 0.98 | 0.81 | 0.99 | 0.82 | 0.96 | 0.88 | 0.95 | 1.00 | 1.09 | 0.83 | 0.75 |
| 4.85 | 0.60 | 0.67 | 1.02 | 0.80 | 0.92 | 0.81 | 1.03 | 0.79 | 0.94 | 0.80 | 0.99 | 0.92 | 0.94 | 0.85 | 0.71 |
| 4.95 | 0.54 | 0.68 | 1.04 | 0.63 | 0.96 | 0.77 | 1.07 | 0.71 | 0.92 | 0.75 | 1.03 | 0.95 | 0.81 | 0.93 | 0.82 |
| 5.05 | 0.53 | 0.65 | 1.10 | 0.65 | 1.10 | 0.77 | 1.12 | 0.72 | 0.97 | 0.75 | 1.09 | 0.90 | 0.73 | 0.92 | 0.85 |
| 5.15 | 0.40 | 0.69 | 1.17 | 0.65 | 1.05 | 0.76 | 1.16 | 0.66 | 1.00 | 0.73 | 1.14 | 0.87 | 0.67 | 0.92 | 0.68 |
| 5.25 | 0.54 | 0.67 | 1.23 | 0.61 | 1.14 | 0.82 | 1.20 | 0.68 | 1.03 | 0.74 | 1.16 | 0.91 | 0.61 | 0.93 | 0.68 |
| 5.35 | 0.50 | 0.73 | 1.21 | 0.63 | 1.18 | 0.75 | 1.24 | 0.70 | 1.07 | 0.75 | 1.22 | 0.90 | 0.66 | 1.00 | 0.87 |
| 5.45 | 0.57 | 0.70 | 1.30 | 0.63 | 1.19 | 0.77 | 1.22 | 0.69 | 1.14 | 0.78 | 1.26 | 0.86 | 0.63 | 1.03 | 0.83 |
| 5.55 | 0.61 | 0.73 | 1.24 | 0.67 | 1.21 | 0.81 | 1.21 | 0.73 | 1.09 | 0.79 | 1.24 | 0.90 | 0.66 | 1.14 | 0.76 |
| 5.65 | 0.55 | 0.82 | 1.27 | 0.73 | 1.30 | 0.82 | 1.21 | 0.77 | 1.22 | 0.84 | 1.28 | 0.94 | 0.70 | 1.19 | 0.77 |
| 5.75 | 0.53 | 0.79 | 1.21 | 0.74 | 1.33 | 0.82 | 1.19 | 0.77 | 1.18 | 0.86 | 1.26 | 0.93 | 0.71 | 1.23 | 0.73 |
| 5.85 | 0.72 | 0.83 | 1.18 | 0.79 | 1.33 | 0.85 | 1.16 | 0.81 | 1.12 | 0.87 | 1.24 | 0.95 | 0.77 | 1.24 | 0.88 |
| 5.95 | 0.72 | 0.88 | 1.14 | 0.80 | 1.25 | 0.95 | 1.11 | 0.84 | 1.10 | 0.91 | 1.20 | 0.97 | 0.78 | 1.21 | 0.91 |

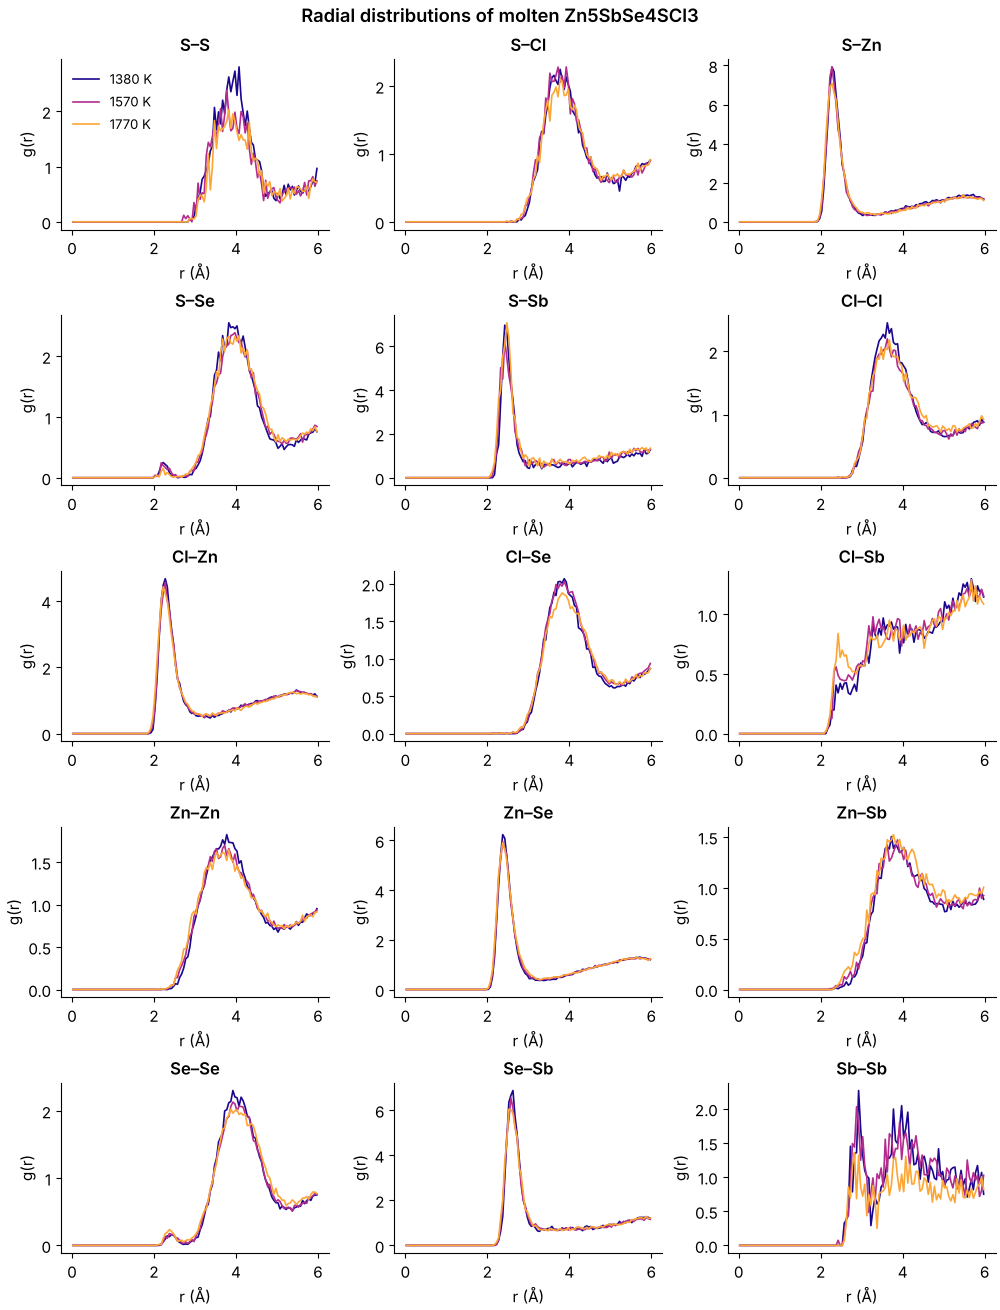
The radial distribution of each pair of elements in molten Zn5SbSe4SCl3, at 1380, 1570 and 1770 K.

The number of neighbours is the integral of 4πr²ρ g(r) out to the minimum after the first peak, on the finer steps. A peak under 0.8 doesn't count, and a pair is left out unless g(r), smoothed, then falls to under 1 and under 0.6 of the peak within the range gathered.

| T (K) | Pair | Peak (Å) | Height | Minimum (Å) | Of the second round the first | Of the first round the second |
| --- | --- | --- | --- | --- | --- | --- |
| 1380 | S–S | 4.08 | 2.8 | 5.00 | 1.37 | 1.37 |
| 1570 | S–S | 3.78 | 2.4 | 5.10 | 1.19 | 1.19 |
| 1770 | S–S | 3.83 | 2.0 | 5.15 | 1.08 | 1.08 |
| 1380 | S–Cl | 3.78 | 2.2 | 5.20 | 3.93 | 1.31 |
| 1570 | S–Cl | 3.73 | 2.3 | 5.00 | 3.67 | 1.22 |
| 1770 | S–Cl | 3.78 | 2.1 | 5.05 | 3.41 | 1.14 |
| 1380 | S–Zn | 2.27 | 7.9 | 3.25 | 2.82 | 0.56 |
| 1570 | S–Zn | 2.27 | 7.9 | 3.20 | 2.69 | 0.54 |
| 1770 | S–Zn | 2.27 | 7.1 | 3.35 | 2.70 | 0.54 |
| 1380 | S–Se | 3.83 | 2.6 | 5.20 | 6.10 | 1.52 |
| 1570 | S–Se | 3.98 | 2.4 | 5.15 | 5.85 | 1.46 |
| 1770 | S–Se | 4.08 | 2.3 | 5.25 | 5.87 | 1.47 |
| 1380 | S–Sb | 2.43 | 7.0 | 3.75 | 0.60 | 0.60 |
| 1570 | S–Sb | 2.43 | 6.3 | 3.40 | 0.52 | 0.52 |
| 1770 | S–Sb | 2.48 | 7.1 | 3.45 | 0.56 | 0.56 |
| 1380 | Cl–Cl | 3.62 | 2.5 | 5.10 | 4.14 | 4.14 |
| 1570 | Cl–Cl | 3.62 | 2.2 | 5.15 | 3.92 | 3.92 |
| 1770 | Cl–Cl | 3.68 | 2.2 | 5.40 | 4.31 | 4.31 |
| 1380 | Cl–Zn | 2.27 | 4.7 | 3.40 | 2.22 | 1.33 |
| 1570 | Cl–Zn | 2.27 | 4.6 | 3.25 | 2.04 | 1.22 |
| 1770 | Cl–Zn | 2.23 | 4.4 | 3.20 | 1.91 | 1.14 |
| 1380 | Cl–Se | 3.88 | 2.1 | 5.15 | 5.19 | 3.89 |
| 1570 | Cl–Se | 3.88 | 2.0 | 5.20 | 5.36 | 4.02 |
| 1770 | Cl–Se | 3.83 | 1.9 | 5.25 | 4.99 | 3.74 |
| 1380 | Zn–Zn | 3.78 | 1.8 | 5.05 | 6.39 | 6.39 |
| 1570 | Zn–Zn | 3.73 | 1.7 | 5.10 | 6.34 | 6.34 |
| 1770 | Zn–Zn | 3.83 | 1.6 | 5.20 | 6.20 | 6.20 |
| 1380 | Zn–Se | 2.38 | 6.2 | 3.35 | 2.07 | 2.59 |
| 1570 | Zn–Se | 2.38 | 6.0 | 3.35 | 2.05 | 2.56 |
| 1770 | Zn–Se | 2.38 | 5.9 | 3.30 | 1.98 | 2.48 |
| 1380 | Zn–Sb | 3.73 | 1.5 | 5.10 | 1.12 | 5.62 |
| 1570 | Zn–Sb | 3.88 | 1.5 | 5.20 | 1.18 | 5.91 |
| 1770 | Zn–Sb | 3.78 | 1.5 | 5.45 | 1.38 | 6.90 |
| 1380 | Se–Se | 3.93 | 2.3 | 5.40 | 6.24 | 6.24 |
| 1570 | Se–Se | 3.93 | 2.1 | 5.35 | 5.91 | 5.91 |
| 1770 | Se–Se | 3.88 | 2.0 | 5.30 | 5.68 | 5.68 |
| 1380 | Se–Sb | 2.62 | 6.9 | 3.30 | 0.62 | 2.50 |
| 1570 | Se–Sb | 2.58 | 6.5 | 3.70 | 0.71 | 2.83 |
| 1770 | Se–Sb | 2.53 | 6.0 | 3.70 | 0.67 | 2.69 |
| 1380 | Sb–Sb | 2.93 | 2.3 | 3.30 | 0.20 | 0.20 |
| 1570 | Sb–Sb | 2.88 | 2.0 | 3.25 | 0.19 | 0.19 |
| 1770 | Sb–Sb | 2.83 | 1.4 | 3.40 | 0.15 | 0.15 |

The same integral, out to about a covalent bond's length, shows bonds between elements that were given negative nominal charges, which those charges don't allow for. The crystal's are counted for as many atoms. All runs began from one melt, so any beyond the crystal's may have formed while that was made.

| T (K) | Pair | Within (Å) | Bonds in the box |
| --- | --- | --- | --- |
| crystal at rest | S–Se | 2.55 | 0.0 |
| crystal at rest | Se–Se | 2.75 | 0.0 |
| 1380 | S–Se | 2.55 | 0.9 |
| 1380 | Se–Se | 2.75 | 1.8 |
| 1570 | S–Se | 2.55 | 0.9 |
| 1570 | Se–Se | 2.75 | 2.0 |
| 1770 | Se–Se | 2.75 | 2.4 |

## Diffusion

The mean squared displacement of S, in Å²:

| Time (ps) | 1380 K | 1570 K | 1770 K |
| --- | --- | --- | --- |
| 0.1 | 0.31 | 0.38 | 0.45 |
| 0.2 | 0.60 | 0.76 | 0.92 |
| 0.3 | 0.81 | 1.06 | 1.32 |
| 0.4 | 0.99 | 1.33 | 1.70 |
| 0.7 | 1.46 | 2.03 | 2.79 |
| 1.2 | 2.04 | 3.03 | 4.44 |
| 1.9 | 2.71 | 4.20 | 6.57 |
| 3.1 | 3.92 | 6.23 | 9.79 |
| 5.0 | 5.78 | 9.49 | 14.97 |
| 7.5 | 8.37 | 13.33 | 21.14 |
| 10.0 | 10.76 | 17.16 | 27.03 |
| 12.5 | 13.03 | 21.12 | 33.44 |
| 15.0 | 15.13 | 25.10 | 39.18 |
| 17.5 | 18.12 | 29.29 | 45.56 |
| 20.0 | 20.62 | 33.07 | 52.43 |

The mean squared displacement of Cl, in Å²:

| Time (ps) | 1380 K | 1570 K | 1770 K |
| --- | --- | --- | --- |
| 0.1 | 0.52 | 0.59 | 0.68 |
| 0.2 | 1.08 | 1.28 | 1.54 |
| 0.3 | 1.43 | 1.75 | 2.20 |
| 0.4 | 1.73 | 2.16 | 2.82 |
| 0.7 | 2.55 | 3.36 | 4.62 |
| 1.2 | 3.64 | 5.11 | 7.42 |
| 1.9 | 5.03 | 7.38 | 11.11 |
| 3.1 | 7.35 | 11.23 | 17.13 |
| 5.0 | 10.88 | 17.10 | 26.41 |
| 7.5 | 15.63 | 25.22 | 39.10 |
| 10.0 | 19.99 | 33.13 | 51.82 |
| 12.5 | 24.80 | 40.96 | 65.00 |
| 15.0 | 29.41 | 49.36 | 78.64 |
| 17.5 | 34.12 | 57.09 | 91.27 |
| 20.0 | 38.45 | 64.90 | 104.66 |

The mean squared displacement of Zn, in Å²:

| Time (ps) | 1380 K | 1570 K | 1770 K |
| --- | --- | --- | --- |
| 0.1 | 0.32 | 0.37 | 0.42 |
| 0.2 | 0.81 | 0.96 | 1.10 |
| 0.3 | 1.19 | 1.45 | 1.72 |
| 0.4 | 1.48 | 1.86 | 2.27 |
| 0.7 | 2.20 | 2.92 | 3.80 |
| 1.2 | 3.20 | 4.50 | 6.22 |
| 1.9 | 4.41 | 6.53 | 9.38 |
| 3.1 | 6.45 | 9.87 | 14.53 |
| 5.0 | 9.64 | 14.99 | 22.51 |
| 7.5 | 13.94 | 21.93 | 33.13 |
| 10.0 | 18.23 | 28.57 | 42.94 |
| 12.5 | 22.52 | 34.76 | 52.03 |
| 15.0 | 26.98 | 41.35 | 61.98 |
| 17.5 | 31.91 | 48.12 | 71.72 |
| 20.0 | 36.14 | 55.20 | 80.40 |

The mean squared displacement of Se, in Å²:

| Time (ps) | 1380 K | 1570 K | 1770 K |
| --- | --- | --- | --- |
| 0.1 | 0.25 | 0.29 | 0.33 |
| 0.2 | 0.54 | 0.64 | 0.77 |
| 0.3 | 0.80 | 0.97 | 1.20 |
| 0.4 | 1.00 | 1.24 | 1.59 |
| 0.7 | 1.48 | 1.93 | 2.66 |
| 1.2 | 2.09 | 2.92 | 4.29 |
| 1.9 | 2.79 | 4.18 | 6.34 |
| 3.1 | 4.00 | 6.37 | 9.61 |
| 5.0 | 5.92 | 9.68 | 14.83 |
| 7.5 | 8.50 | 14.10 | 22.09 |
| 10.0 | 10.87 | 18.45 | 29.40 |
| 12.5 | 13.34 | 22.46 | 37.17 |
| 15.0 | 15.83 | 26.40 | 45.42 |
| 17.5 | 18.58 | 30.81 | 52.71 |
| 20.0 | 20.84 | 35.57 | 60.50 |

The mean squared displacement of Sb, in Å²:

| Time (ps) | 1380 K | 1570 K | 1770 K |
| --- | --- | --- | --- |
| 0.1 | 0.19 | 0.22 | 0.25 |
| 0.2 | 0.48 | 0.58 | 0.68 |
| 0.3 | 0.75 | 0.93 | 1.13 |
| 0.4 | 0.98 | 1.26 | 1.57 |
| 0.7 | 1.51 | 2.11 | 2.79 |
| 1.2 | 2.13 | 3.30 | 4.65 |
| 1.9 | 2.85 | 4.76 | 7.01 |
| 3.1 | 4.09 | 7.09 | 10.76 |
| 5.0 | 6.02 | 10.69 | 16.63 |
| 7.5 | 8.65 | 15.04 | 25.12 |
| 10.0 | 10.87 | 19.02 | 33.60 |
| 12.5 | 13.22 | 22.89 | 43.09 |
| 15.0 | 15.89 | 26.27 | 53.68 |
| 17.5 | 18.89 | 29.80 | 64.73 |
| 20.0 | 21.79 | 32.58 | 76.05 |

D is a sixth of the slope between a tenth and four tenths of the run, with an error from resampling the atoms. The table has it in 10⁻⁵ cm²/s, which is a tenth of an Å²/ps.

| Element | 1380 K | 1570 K | 1770 K |
| --- | --- | --- | --- |
| S | 1.62 ± 0.26 | 2.63 ± 0.34 | 4.12 ± 0.62 |
| Cl | 3.07 ± 0.18 | 5.30 ± 0.40 | 8.69 ± 0.65 |
| Zn | 2.95 ± 0.20 | 4.41 ± 0.30 | 6.41 ± 0.38 |
| Se | 1.66 ± 0.11 | 2.83 ± 0.17 | 5.09 ± 0.30 |
| Sb | 1.73 ± 0.19 | 2.43 ± 0.28 | 6.59 ± 0.76 |

## Viscosity

The viscosity is V/kT times the integral of a shear stress's correlation with itself. Five independent shear stresses were followed, each in two halves of the run, and the error is the standard error of those ten. The table has the integral in mPa s against its upper limit.

| Limit (ps) | 1380 K | 1570 K | 1770 K |
| --- | --- | --- | --- |
| 0.2 | 1.34 ± 0.04 | 1.28 ± 0.08 | 0.99 ± 0.06 |
| 0.4 | 1.74 ± 0.10 | 1.66 ± 0.17 | 1.10 ± 0.11 |
| 0.6 | 2.10 ± 0.13 | 1.97 ± 0.25 | 1.11 ± 0.13 |
| 0.8 | 2.37 ± 0.16 | 2.17 ± 0.30 | 1.12 ± 0.12 |
| 1.0 | 2.62 ± 0.16 | 2.35 ± 0.34 | 1.18 ± 0.12 |
| 1.2 | 2.77 ± 0.18 | 2.48 ± 0.38 | 1.29 ± 0.14 |
| 1.4 | 2.95 ± 0.18 | 2.58 ± 0.41 | 1.33 ± 0.15 |
| 1.6 | 3.11 ± 0.20 | 2.61 ± 0.45 | 1.31 ± 0.14 |
| 1.8 | 3.25 ± 0.23 | 2.61 ± 0.48 | 1.31 ± 0.15 |
| 2.0 | 3.33 ± 0.25 | 2.59 ± 0.51 | 1.27 ± 0.17 |
| 2.2 | 3.32 ± 0.28 | 2.65 ± 0.55 | 1.32 ± 0.18 |
| 2.4 | 3.36 ± 0.28 | 2.68 ± 0.57 | 1.35 ± 0.21 |
| 2.6 | 3.41 ± 0.30 | 2.72 ± 0.59 | 1.38 ± 0.22 |
| 2.8 | 3.44 ± 0.31 | 2.79 ± 0.62 | 1.35 ± 0.22 |
| 3.0 | 3.54 ± 0.35 | 2.90 ± 0.62 | 1.33 ± 0.21 |
| 3.2 | 3.69 ± 0.37 | 2.97 ± 0.65 | 1.37 ± 0.21 |
| 3.4 | 3.86 ± 0.39 | 3.04 ± 0.67 | 1.41 ± 0.23 |
| 3.6 | 4.03 ± 0.43 | 3.14 ± 0.70 | 1.39 ± 0.26 |
| 3.8 | 4.19 ± 0.44 | 3.16 ± 0.71 | 1.38 ± 0.25 |
| 4.0 | 4.21 ± 0.44 | 3.18 ± 0.73 | 1.32 ± 0.25 |

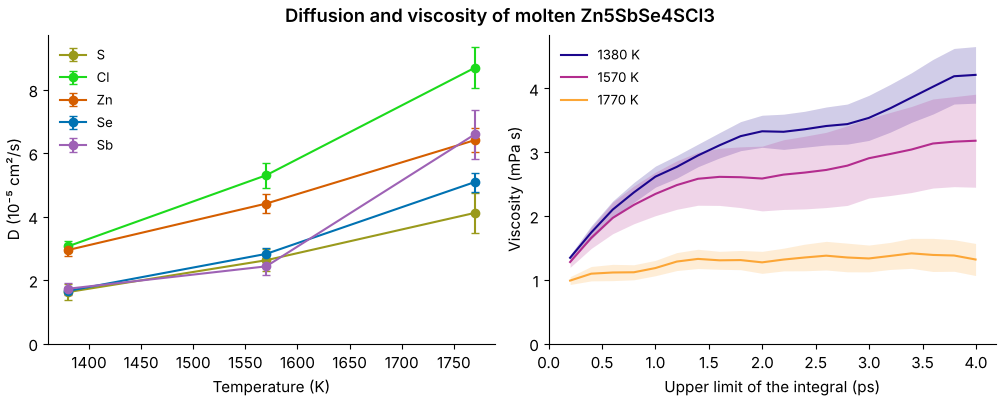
Each element's diffusion coefficient in molten Zn5SbSe4SCl3 against temperature (left), and the Green–Kubo integral of its shear stress with its standard error (right). Its noise grows with the limit, so a viscosity is read from the first stretch that rises by under 15%, if there is one, and leaves out any later drift.

Noise grows with the limit, so the value taken is the mean over the first stretch, from 0.6, 1, 1.4 or 2 ps to twice that, in which the integral rises by under 15%. Half that stretch's change is added to its error in quadrature. Failing such a stretch the last is used, and gives only a lower limit if the rise is larger than the error. At 1380 K it is over 3.67 ± 0.56 mPa s, from 2 to 4 ps. At 1570 K it is 2.54 ± 0.44 mPa s, from 1 to 2 ps. At 1770 K it is 1.28 ± 0.15 mPa s, from 1 to 2 ps.
